# Piezoelectricity, polarisation and second harmonics: AlAg10B5Se6S8, polymorph F1

The nominal charges in AlAg10B5Se6S8 are Al +3, Ag +1, B +3, Se -2 and S -2.

Polymorph F1 of AlAg10B5Se6S8 has several orderings, and each that is calculated stands for those nearest to it. At 300 K, ordering F1-1 (P1) stands for 94% of the polymorph. Orderings that stand for the other 6% weren't taken further.

## Strained cells

The point group 1 has no inversion centre, so a strain can polarise the crystal. The relaxed cell was strained in each of the six ways, in both senses, with the atoms held at their fractional places. Each cell gave its polarisation as a Berry phase, its stress and its forces, in r²SCAN+rVV10 in our DFT code, on a mesh of 5×5×4 k-points. Shears are engineering strains, and a positive stress is a tension. The phases are along the cell's three vectors, in cycles, and only their changes mean anything. For each cell our DFT code printed the axis, the mesh, and the electronic, ionic and total phases, and returned the stress in GPa, as xx, yy, zz, yz, xz and xy, and the forces in eV/Å:

```
strain xx +1%
b1 5×5×4 -0.83522139 202.92042543 202.08520404
b2 5×5×4 -0.73969764 170.61125256 169.87155492
b3 5×5×4 0.05566971 172.25359765 172.30926736
stress 1.1414 0.3869 0.4983 -0.0062 0.0362 -0.0477
B1 -0.04322 -0.04576 -0.05483
B2 -0.00418 -0.02518 -0.00587
B3 0.00154 0.00506 -0.00118
B4 0.03200 -0.04044 0.06803
B5 0.01915 -0.02521 0.05713
Al1 -0.01398 -0.03627 0.05153
S1 -0.01820 -0.00713 0.00530
S2 -0.19418 0.07596 -0.02460
S3 0.02344 0.01274 -0.01747
S4 -0.04821 0.01654 0.02968
S5 -0.11299 0.05511 -0.02474
S6 -0.08054 0.01155 -0.02124
S7 0.01960 0.01330 -0.01268
S8 0.13981 0.06015 0.03404
Se1 0.01734 -0.02538 0.03347
Se2 -0.03821 0.02637 0.07149
Se3 -0.00949 -0.02157 -0.07075
Se4 0.15579 -0.01107 -0.04947
Se5 0.07925 0.03161 -0.01204
Se6 0.07843 -0.00168 -0.07198
Ag1 -0.02471 0.00495 -0.00701
Ag2 0.05553 -0.01347 -0.00247
Ag3 -0.03100 -0.04070 -0.00218
Ag4 0.00901 -0.00574 0.01525
Ag5 0.00730 -0.01418 -0.01004
Ag6 -0.02698 0.00829 -0.01401
Ag7 0.03259 0.00114 -0.00062
Ag8 -0.03326 -0.01155 0.02981
Ag9 -0.00107 0.01247 0.00253
Ag10 0.00941 -0.00988 0.00490

strain xx -1%
b1 5×5×4 -0.83508706 202.92042543 202.08533837
b2 5×5×4 -0.75955613 170.61125256 169.85169644
b3 5×5×4 0.06786206 172.25359765 172.32145971
stress -1.2272 -0.4077 -0.5250 0.0080 -0.0372 0.0513
B1 0.05380 0.05025 0.06343
B2 0.00443 0.02672 0.00841
B3 -0.00310 -0.00643 0.00354
B4 -0.03736 0.04656 -0.07884
B5 -0.01953 0.03021 -0.06540
Al1 0.01467 0.03926 -0.05770
S1 0.01783 0.00893 -0.00516
S2 0.20653 -0.08239 0.02770
S3 -0.02491 -0.01794 0.01506
S4 0.06236 -0.01871 -0.02630
S5 0.11977 -0.05976 0.02972
S6 0.08711 -0.01367 0.01817
S7 -0.02855 -0.01564 0.01141
S8 -0.14951 -0.07129 -0.03384
Se1 -0.02225 0.02890 -0.03515
Se2 0.03265 -0.03295 -0.07710
Se3 0.01260 0.02416 0.07209
Se4 -0.16527 0.01031 0.05596
Se5 -0.07938 -0.03345 0.01435
Se6 -0.08447 -0.00075 0.07892
Ag1 0.03265 -0.00490 0.00624
Ag2 -0.06694 0.01575 0.00199
Ag3 0.03495 0.04839 0.00253
Ag4 -0.00880 0.00638 -0.01918
Ag5 -0.00673 0.01454 0.00944
Ag6 0.02923 -0.01070 0.01636
Ag7 -0.03755 0.00223 0.00163
Ag8 0.03305 0.01284 -0.02974
Ag9 0.00181 -0.00900 -0.00265
Ag10 -0.00910 0.01215 -0.00589

strain yy +1%
b1 5×5×4 -0.83392422 202.92042543 202.08650121
b2 5×5×4 -0.76407217 170.61125256 169.84718039
b3 5×5×4 0.06466517 172.25359765 172.31826282
stress 0.3869 1.5845 0.5084 -0.0445 0.0763 -0.0022
B1 0.00802 0.06397 -0.01558
B2 -0.00103 0.09715 -0.05561
B3 0.01135 0.11739 0.00281
B4 0.01871 -0.00613 -0.01904
B5 0.00600 0.03181 -0.02108
Al1 -0.01211 0.04883 -0.03338
S1 -0.02201 -0.16699 0.00189
S2 -0.04861 0.08350 0.05766
S3 0.01090 -0.05310 -0.04540
S4 0.01930 0.04918 0.03031
S5 0.01119 0.20454 0.05326
S6 -0.00956 -0.11962 -0.04578
S7 -0.00081 -0.25595 0.04291
S8 -0.01386 -0.13722 0.01387
Se1 -0.01698 -0.01640 0.01048
Se2 0.01701 -0.05229 0.04472
Se3 0.02376 -0.09831 0.00555
Se4 -0.00531 0.02522 0.03376
Se5 0.02951 -0.00100 0.02310
Se6 -0.02933 0.05443 -0.01382
Ag1 0.04426 0.00164 -0.00184
Ag2 -0.01287 0.02306 -0.00036
Ag3 0.00886 0.02787 -0.00205
Ag4 -0.00655 0.02486 -0.01786
Ag5 0.02119 0.00726 -0.00288
Ag6 -0.00809 0.01118 -0.00083
Ag7 -0.01645 0.02121 -0.00783
Ag8 -0.02004 -0.01559 -0.00926
Ag9 0.01278 -0.00699 0.00321
Ag10 -0.01924 0.03649 -0.03092

strain yy -1%
b1 5×5×4 -0.83624415 202.92042543 202.08418128
b2 5×5×4 -0.73585456 170.61125256 169.87539801
b3 5×5×4 0.05912321 172.25359765 172.31272086
stress -0.4078 -1.7206 -0.5358 0.0493 -0.0811 0.0016
B1 -0.00613 -0.08423 0.01724
B2 0.00300 -0.11971 0.06791
B3 -0.01762 -0.14319 0.00172
B4 -0.02189 0.00190 0.01701
B5 -0.00627 -0.04681 0.02597
Al1 0.01272 -0.06418 0.03627
S1 0.02564 0.19125 -0.00661
S2 0.05145 -0.07852 -0.05853
S3 -0.01499 0.06205 0.04112
S4 -0.01632 -0.05195 -0.02929
S5 -0.01166 -0.20989 -0.05731
S6 0.00880 0.14138 0.04327
S7 0.00045 0.28222 -0.04927
S8 0.01564 0.15289 -0.01523
Se1 0.01962 0.02398 -0.00786
Se2 -0.02300 0.06018 -0.04818
Se3 -0.02285 0.11132 -0.01283
Se4 0.00721 -0.02728 -0.03499
Se5 -0.03012 0.00769 -0.02420
Se6 0.03289 -0.06018 0.01395
Ag1 -0.05113 -0.00141 0.00059
Ag2 0.01589 -0.02698 0.00014
Ag3 -0.01089 -0.03208 0.00344
Ag4 0.00709 -0.02695 0.02191
Ag5 -0.02533 -0.01277 0.00076
Ag6 0.00924 -0.01459 0.00067
Ag7 0.02127 -0.02595 0.00851
Ag8 0.01973 0.01986 0.01126
Ag9 -0.01533 0.01025 -0.00442
Ag10 0.02288 -0.03831 0.03697

strain zz +1%
b1 5×5×4 -0.83680214 202.92042543 202.08362329
b2 5×5×4 -0.74496533 170.61125256 169.86628723
b3 5×5×4 0.06334779 172.25359765 172.31694544
stress 0.4949 0.5073 1.5753 -0.0706 0.1272 -0.0030
B1 0.04455 -0.03006 0.04419
B2 0.03029 -0.09766 0.07127
B3 -0.00153 -0.12633 0.01862
B4 -0.06769 0.05534 -0.16329
B5 -0.01501 -0.01733 -0.01487
Al1 0.06947 -0.04005 -0.01100
S1 0.00148 0.01213 0.17478
S2 0.02144 0.08035 0.18175
S3 -0.09940 0.04829 -0.25600
S4 0.03131 -0.06908 0.34278
S5 0.04741 0.08584 0.06262
S6 -0.05954 0.06741 -0.26654
S7 -0.02228 0.00482 -0.15853
S8 0.03234 -0.01337 -0.00405
Se1 0.02067 0.06819 0.03505
Se2 -0.05407 -0.01379 0.09007
Se3 -0.02213 -0.00841 -0.09963
Se4 0.08398 0.02190 -0.05269
Se5 0.00214 -0.01654 0.06802
Se6 0.01512 -0.02142 -0.06068
Ag1 0.00596 0.00280 0.00467
Ag2 0.00503 0.02011 -0.00917
Ag3 0.00625 -0.00373 0.01323
Ag4 -0.00953 0.00827 0.00156
Ag5 0.00884 -0.02534 0.01656
Ag6 -0.01384 0.00863 0.00636
Ag7 -0.03408 -0.01367 0.00601
Ag8 -0.03252 0.00687 -0.00337
Ag9 0.00299 0.01535 -0.01702
Ag10 0.00233 -0.00951 -0.02068

strain zz -1%
b1 5×5×4 -0.83353476 202.92042543 202.08689067
b2 5×5×4 -0.75443081 170.61125256 169.85682175
b3 5×5×4 0.06022773 172.25359765 172.31382538
stress -0.5287 -0.5369 -1.6867 0.0774 -0.1339 0.0038
B1 -0.04875 0.03381 -0.05496
B2 -0.03434 0.11043 -0.08039
B3 -0.00087 0.14266 -0.01827
B4 0.07219 -0.06218 0.18293
B5 0.01732 0.02427 0.02234
Al1 -0.07783 0.04188 0.01174
S1 -0.00178 -0.01706 -0.18815
S2 -0.02507 -0.08769 -0.19746
S3 0.10911 -0.05845 0.27199
S4 -0.02981 0.07725 -0.36929
S5 -0.04987 -0.09189 -0.06622
S6 0.06356 -0.07619 0.28194
S7 0.02397 -0.01113 0.17511
S8 -0.03325 0.00993 0.01356
Se1 -0.02291 -0.07310 -0.03130
Se2 0.05401 0.01269 -0.09432
Se3 0.02720 0.00870 0.10271
Se4 -0.09184 -0.02343 0.05260
Se5 0.00037 0.02011 -0.07672
Se6 -0.01826 0.02327 0.05783
Ag1 -0.00571 -0.00352 -0.00579
Ag2 -0.00700 -0.02227 0.01007
Ag3 -0.00575 0.00511 -0.01620
Ag4 0.01125 -0.00857 0.00108
Ag5 -0.01094 0.02785 -0.02489
Ag6 0.01533 -0.00924 -0.00787
Ag7 0.04136 0.01703 -0.00378
Ag8 0.03514 -0.00907 0.00759
Ag9 -0.00282 -0.01370 0.02058
Ag10 -0.00403 0.01249 0.02354

strain yz +2%
b1 5×5×4 -0.83710033 202.92042543 202.08332510
b2 5×5×4 -0.74993459 170.61125256 169.86131798
b3 5×5×4 0.06870103 172.25359765 172.32229869
stress -0.0243 -0.1221 -0.1761 1.0261 -0.0161 0.1711
B1 0.03167 0.03322 -0.02766
B2 -0.09806 -0.14811 -0.19071
B3 -0.03482 0.00894 -0.27276
B4 -0.00398 -0.01399 0.08118
B5 -0.01509 -0.07938 -0.01789
Al1 0.08913 -0.05705 -0.07507
S1 0.00031 0.15842 -0.03415
S2 0.09180 0.16988 0.23851
S3 0.03874 -0.12946 0.11463
S4 -0.05613 0.04524 -0.14339
S5 0.11857 0.12225 0.25623
S6 0.03158 -0.19885 0.07597
S7 -0.04075 -0.05496 -0.06573
S8 0.02361 0.09952 -0.06121
Se1 -0.10199 0.03325 0.15405
Se2 -0.05132 0.14364 0.02332
Se3 -0.03130 0.01394 -0.01379
Se4 0.02117 0.03363 0.00780
Se5 -0.06738 0.01183 0.00046
Se6 -0.05302 -0.03525 -0.04104
Ag1 0.02749 0.01097 0.02189
Ag2 -0.00934 0.00412 0.00194
Ag3 -0.01091 -0.01731 -0.00441
Ag4 0.00902 -0.04239 0.02220
Ag5 0.01428 -0.01393 -0.06079
Ag6 0.03517 -0.00677 0.01155
Ag7 0.01519 -0.00521 -0.04707
Ag8 0.02068 -0.03005 0.02605
Ag9 0.00823 -0.00576 0.01015
Ag10 -0.00253 -0.05037 0.00973

strain yz -2%
b1 5×5×4 -0.83321057 202.92042543 202.08721486
b2 5×5×4 -0.74988070 170.61125256 169.86137186
b3 5×5×4 0.05493260 172.25359765 172.30853026
stress 0.0041 0.0651 0.1192 -1.0268 0.0086 -0.1700
B1 -0.03072 -0.03341 0.02878
B2 0.10520 0.16402 0.20646
B3 0.03332 0.00402 0.26845
B4 0.00205 0.01647 -0.07771
B5 0.01501 0.08510 0.03036
Al1 -0.09680 0.06368 0.08555
S1 0.00199 -0.15919 0.02384
S2 -0.09391 -0.17753 -0.25134
S3 -0.03722 0.11782 -0.10809
S4 0.05664 -0.05200 0.13953
S5 -0.12695 -0.14174 -0.27015
S6 -0.03155 0.19408 -0.06666
S7 0.03989 0.05159 0.06399
S8 -0.02268 -0.09342 0.06255
Se1 0.10301 -0.03645 -0.16172
Se2 0.04977 -0.13656 -0.02685
Se3 0.03595 -0.00960 0.01284
Se4 -0.02062 -0.03372 -0.01060
Se5 0.07279 -0.01150 -0.01029
Se6 0.05036 0.03901 0.03786
Ag1 -0.02851 -0.01246 -0.01923
Ag2 0.00882 -0.00427 -0.00646
Ag3 0.01047 0.01279 0.00317
Ag4 -0.00616 0.03789 -0.02037
Ag5 -0.01829 0.01518 0.06309
Ag6 -0.03514 0.00859 -0.00909
Ag7 -0.01120 0.00519 0.04089
Ag8 -0.02012 0.02687 -0.01874
Ag9 -0.00780 0.00830 -0.00298
Ag10 0.00240 0.05127 -0.00708

strain xz +2%
b1 5×5×4 -0.85018558 202.92042543 202.07023985
b2 5×5×4 -0.75190487 170.61125256 169.85934769
b3 5×5×4 0.06095308 172.25359765 172.31455074
stress 0.0485 0.1489 0.2261 -0.0109 0.8671 -0.0256
B1 -0.12778 0.01490 0.09433
B2 0.00786 -0.10126 0.05359
B3 -0.04748 -0.04246 0.00389
B4 0.16781 -0.02571 -0.12272
B5 0.10807 -0.01672 -0.02783
Al1 0.09111 0.08613 0.11783
S1 0.06658 0.01937 -0.00748
S2 -0.02910 0.08084 -0.00339
S3 -0.05260 0.04207 -0.18931
S4 0.09082 -0.05146 0.06414
S5 -0.06424 0.08002 0.05580
S6 -0.02927 0.03732 -0.11506
S7 -0.07624 -0.00080 -0.06969
S8 0.09206 0.04773 0.09617
Se1 0.04754 -0.10663 0.02063
Se2 0.18362 -0.06299 -0.13142
Se3 -0.10885 -0.03469 -0.08478
Se4 -0.13198 0.02528 0.22601
Se5 -0.03277 -0.05727 0.04236
Se6 -0.17931 -0.05692 0.09708
Ag1 0.00411 0.01828 0.00543
Ag2 -0.00261 -0.01633 0.00678
Ag3 -0.00836 -0.00802 -0.00892
Ag4 0.05293 0.00344 -0.02003
Ag5 -0.00758 0.01186 0.02600
Ag6 -0.04410 0.01963 -0.00241
Ag7 -0.01070 0.02813 -0.08416
Ag8 0.02289 0.03789 -0.07320
Ag9 0.01299 0.02050 0.00732
Ag10 0.00456 0.00785 0.02303

strain xz -2%
b1 5×5×4 -0.82005151 202.92042543 202.10037392
b2 5×5×4 -0.74712393 170.61125256 169.86412863
b3 5×5×4 0.06259391 172.25359765 172.31619156
stress -0.0982 -0.1657 -0.2957 0.0140 -0.8617 0.0291
B1 0.12227 -0.00796 -0.08045
B2 -0.00695 0.10882 -0.05476
B3 0.04803 0.04250 -0.00177
B4 -0.15854 0.02794 0.10675
B5 -0.10340 0.02377 0.01148
Al1 -0.10414 -0.08475 -0.12726
S1 -0.06477 -0.01959 0.00596
S2 0.03684 -0.08493 0.00586
S3 0.05128 -0.04876 0.19680
S4 -0.08901 0.05201 -0.06711
S5 0.06979 -0.08863 -0.05013
S6 0.02787 -0.03769 0.11270
S7 0.08028 -0.00152 0.07168
S8 -0.09833 -0.05255 -0.09854
Se1 -0.05381 0.10429 -0.02225
Se2 -0.17726 0.05607 0.12005
Se3 0.12095 0.03489 0.09869
Se4 0.11086 -0.02679 -0.21529
Se5 0.03323 0.05888 -0.04607
Se6 0.17285 0.05269 -0.07755
Ag1 -0.00377 -0.01786 -0.00561
Ag2 0.00171 0.01725 -0.00582
Ag3 0.00870 0.00926 0.00768
Ag4 -0.05287 -0.00279 0.01800
Ag5 0.00594 -0.01085 -0.02650
Ag6 0.04720 -0.01841 0.00622
Ag7 0.01454 -0.02505 0.08668
Ag8 -0.01901 -0.03627 0.06705
Ag9 -0.01237 -0.01934 -0.01065
Ag10 -0.00814 -0.00463 -0.02587

strain xy +2%
b1 5×5×4 -0.82095056 202.92042543 202.09947487
b2 5×5×4 -0.75415830 170.61125256 169.85709426
b3 5×5×4 0.05973694 172.25359765 172.31333459
stress -0.1195 -0.0245 -0.0155 0.1706 -0.0305 0.6923
B1 -0.07775 -0.01632 0.01817
B2 -0.05110 -0.03637 -0.07424
B3 -0.01242 0.08439 -0.05240
B4 -0.11368 0.07241 -0.02634
B5 -0.05940 0.03692 -0.00663
Al1 -0.05939 -0.03166 0.08046
S1 -0.00833 -0.07468 -0.00915
S2 0.21222 -0.11360 0.09391
S3 0.00239 0.02247 0.01530
S4 0.01002 0.02131 -0.01724
S5 0.17254 -0.01915 0.11465
S6 -0.02507 -0.03569 0.04417
S7 0.00666 -0.04487 -0.03512
S8 0.07936 0.06230 0.01675
Se1 -0.03804 -0.04956 -0.11510
Se2 0.10564 0.00705 -0.03487
Se3 -0.02369 0.00903 -0.03987
Se4 -0.04058 -0.00946 0.02769
Se5 0.06760 0.11286 -0.07440
Se6 0.01833 -0.01366 -0.03382
Ag1 0.00387 0.11968 0.03110
Ag2 -0.02284 -0.05610 -0.02350
Ag3 -0.10162 0.01873 -0.02434
Ag4 -0.01539 -0.01027 0.00536
Ag5 -0.00898 0.03270 0.02970
Ag6 0.01191 -0.00939 0.03243
Ag7 -0.02364 -0.04408 0.03025
Ag8 -0.00394 -0.01309 0.02197
Ag9 -0.00096 0.01473 0.01160
Ag10 -0.00375 -0.03667 -0.00649

strain xy -2%
b1 5×5×4 -0.84917747 202.92042543 202.07124796
b2 5×5×4 -0.74553531 170.61125256 169.86571726
b3 5×5×4 0.06387483 172.25359765 172.31747248
stress 0.0783 -0.0170 -0.0018 -0.1706 0.0243 -0.6903
B1 0.08937 0.02026 -0.01110
B2 0.05228 0.04431 0.07859
B3 0.01219 -0.08494 0.05533
B4 0.09778 -0.06489 0.01754
B5 0.05275 -0.03450 0.00076
Al1 0.06397 0.03504 -0.08104
S1 0.00793 0.07385 0.00962
S2 -0.19441 0.11202 -0.08964
S3 -0.00547 -0.02838 -0.01988
S4 -0.00574 -0.02488 0.02034
S5 -0.16526 0.01482 -0.11159
S6 0.02775 0.03744 -0.04527
S7 -0.00899 0.04040 0.03331
S8 -0.08192 -0.07486 -0.02130
Se1 0.03763 0.05452 0.11680
Se2 -0.11470 -0.01064 0.02908
Se3 0.02813 -0.00906 0.03880
Se4 0.03956 0.00490 -0.02416
Se5 -0.07239 -0.10807 0.07556
Se6 -0.01790 0.00712 0.03466
Ag1 -0.00725 -0.11915 -0.03105
Ag2 0.02268 0.05528 0.02364
Ag3 0.10011 -0.01600 0.02328
Ag4 0.01583 0.01141 -0.00523
Ag5 0.00540 -0.03302 -0.03037
Ag6 -0.00982 0.01180 -0.03044
Ag7 0.02357 0.04286 -0.02936
Ag8 0.00440 0.01325 -0.02150
Ag9 0.00137 -0.01042 -0.01161
Ag10 0.00114 0.03952 0.00620
```

A change of one cycle is a polarisation of one electron's charge times that vector over the volume. For the strain yy the phases change by 0.00232, -0.02822, 0.00554 over 2%. Multiplying by the unstrained vectors, dividing by 590.75 Å³ and by the strain, and taking 1 e/Å² as 16.022 C/m² gives -0.037, -0.280, 0.074 C/m² along x, y and z. Here and below a 3×6 matrix has the polarisation along x, y and z as rows and the strains xx, yy, zz, yz, xz and xy as columns. With the atoms held, and averaged over the symmetry, the piezoelectric tensor e in C/m² is:

```
 0.024  -0.037  -0.002  -0.005  -0.160   0.127
 0.155  -0.280   0.119   0.035  -0.030  -0.058
-0.163   0.074   0.042   0.092  -0.011  -0.028
```

Real atoms don't stay put. The strain's forces on them, Λ, shift them by Φ⁻¹Λ, where Φ is the force constants, and the Born charges turn those shifts into a polarisation. The shifts, in Å for a strain of 1, are the following for one atom of each site, along x, y and z:

| Site | xx | yy | zz | yz | xz | xy |
| --- | --- | --- | --- | --- | --- | --- |
| B1 | -0.80 0.03 0.23 | 0.12 -1.28 0.03 | 0.30 -0.56 -0.62 | 0.16 0.49 -0.65 | -0.09 -0.02 0.04 | -0.01 -0.22 -0.14 |
| B2 | -0.30 0.10 0.32 | 0.02 -0.17 0.26 | -0.16 0.06 -1.39 | -0.34 -0.78 -0.23 | -0.71 0.14 -0.22 | -0.01 -0.34 -0.06 |
| B3 | -0.95 -0.17 -0.17 | -1.06 -0.30 1.28 | 0.06 -0.62 -0.05 | 0.31 1.54 -0.23 | 0.16 0.12 -0.27 | 0.30 0.23 0.28 |
| B4 | 0.12 0.05 0.22 | -1.52 1.31 1.44 | 0.20 0.54 1.99 | -0.60 0.82 0.19 | 1.10 -0.17 -0.10 | 0.20 0.20 0.29 |
| B5 | -0.61 0.12 -0.06 | -0.74 0.00 -0.11 | -0.52 -0.42 0.06 | 0.11 0.47 -0.35 | -0.58 0.00 0.19 | 0.15 0.15 0.15 |
| Al1 | 0.54 -0.55 0.66 | 0.84 0.84 0.40 | 0.28 0.07 0.36 | 0.62 -0.98 -0.16 | -0.04 -0.09 0.13 | -0.07 0.11 0.35 |
| S1 | 0.22 -0.37 -0.10 | -0.64 -1.47 0.81 | -0.60 -0.43 1.38 | 0.00 1.68 -0.28 | 0.70 0.17 0.00 | 0.24 0.01 0.15 |
| S2 | -1.52 -0.41 0.07 | -1.94 0.95 1.03 | 0.03 -0.23 1.26 | 0.50 2.39 0.04 | 1.02 0.30 -0.31 | 0.83 -0.05 0.40 |
| S3 | 3.16 -0.06 -1.06 | 2.50 -0.39 -0.76 | -0.35 0.34 -2.52 | -0.83 -1.24 0.17 | 0.57 -0.07 -1.18 | -0.40 0.19 0.30 |
| S4 | 0.66 0.36 0.21 | -0.63 3.92 2.11 | 0.75 1.89 3.80 | -2.04 -0.07 -0.17 | 1.40 -0.99 -0.04 | -0.18 0.61 0.40 |
| S5 | -2.73 -0.02 1.49 | -1.18 0.96 0.71 | -0.78 -0.24 0.15 | 0.14 -0.08 0.02 | -1.55 0.01 0.73 | 0.60 -0.43 0.19 |
| S6 | -2.42 0.09 0.14 | 0.30 -2.09 0.20 | -1.00 -0.43 -1.33 | 0.45 0.22 -0.30 | -0.22 0.03 -0.53 | -0.02 -0.21 0.31 |
| S7 | -0.46 0.26 0.30 | -0.08 -1.58 0.42 | 0.46 0.03 -1.96 | -0.17 -0.70 -0.61 | -0.91 0.18 -0.10 | 0.10 -0.44 -0.26 |
| S8 | 0.67 0.01 -0.39 | 0.22 -1.40 -0.89 | 0.28 -0.65 -0.22 | 0.40 0.74 -1.33 | 0.13 0.12 0.79 | 0.08 0.31 0.18 |
| Se1 | 0.43 -0.86 0.79 | -0.15 0.45 0.38 | 1.88 0.08 2.26 | 0.07 -0.40 0.45 | 0.69 -0.99 0.53 | -0.20 0.36 -0.35 |
| Se2 | -0.47 -0.07 1.38 | 1.50 -1.56 1.60 | 0.17 -0.96 0.51 | 0.22 1.41 -0.42 | 0.63 -0.35 -0.37 | 0.49 -0.40 -0.02 |
| Se3 | 0.59 -1.00 0.08 | 1.97 -1.41 -0.14 | 0.26 1.40 -0.98 | 0.03 0.05 -0.22 | -0.18 -0.41 -0.88 | 0.36 -0.12 -0.50 |
| Se4 | 1.63 0.45 0.35 | -1.56 0.29 1.74 | 0.41 -0.29 1.22 | -0.08 0.65 0.72 | 0.39 -0.21 0.57 | -0.13 0.14 0.11 |
| Se5 | 1.81 -0.59 0.00 | 0.76 1.04 0.02 | 0.80 -0.54 1.89 | -0.60 0.01 -0.66 | 0.15 -0.91 1.03 | -0.04 1.36 -0.60 |
| Se6 | -0.57 0.83 -1.40 | -1.66 1.89 -0.73 | -1.50 0.47 -1.83 | 0.38 -0.32 0.13 | -2.24 0.01 -0.75 | 0.02 0.52 -0.12 |
| Ag1 | -1.86 1.03 -2.26 | 1.23 1.69 -0.59 | 1.03 1.43 0.09 | 0.38 -0.76 2.08 | -1.08 0.63 -0.12 | 0.05 1.39 0.35 |
| Ag2 | 3.12 0.55 -1.19 | -0.93 1.87 -1.21 | 0.53 -0.40 -1.20 | -2.70 -1.26 1.58 | 1.22 -1.02 0.02 | -1.09 -0.85 -0.05 |
| Ag3 | 0.28 -1.88 -2.35 | 1.08 1.34 -0.58 | 0.29 -1.25 -0.49 | -0.05 0.12 2.04 | 0.36 -0.71 -0.50 | -1.04 0.99 -0.06 |
| Ag4 | -2.96 -0.48 3.73 | -1.57 -2.88 -2.08 | -1.98 -1.88 -1.22 | 0.36 0.91 0.53 | -0.65 -0.92 -1.31 | -0.20 -0.95 -0.48 |
| Ag5 | 1.87 -1.66 -0.48 | 4.04 0.69 0.40 | 0.56 -1.53 1.50 | 1.66 1.90 -1.96 | 0.03 0.50 0.85 | -0.29 0.79 0.47 |
| Ag6 | 0.72 2.32 -0.63 | 1.01 0.62 -1.21 | 3.04 1.82 0.05 | 0.01 -3.60 0.34 | -0.03 2.06 1.65 | -0.15 -1.34 0.31 |
| Ag7 | -1.05 -0.64 0.33 | 1.23 0.09 1.16 | -2.23 -1.24 1.13 | 0.50 0.28 0.06 | -0.49 -0.52 -0.45 | 0.33 -0.50 0.27 |
| Ag8 | -4.06 3.33 0.05 | -3.74 -2.78 -4.07 | -5.29 3.62 -1.89 | 2.17 -4.52 -0.96 | -0.61 3.04 -0.55 | 0.27 -1.91 -1.17 |
| Ag9 | 1.99 -0.18 0.23 | -0.73 -0.63 -0.82 | 0.33 -1.41 -0.92 | 0.69 1.26 0.27 | 0.65 -0.15 -0.42 | -0.38 0.66 -0.63 |
| Ag10 | 2.93 -0.60 -0.46 | 1.32 0.01 -0.82 | 2.74 1.32 -1.03 | -1.74 -0.23 -0.08 | 0.16 0.20 1.61 | 0.16 -0.28 -0.06 |

They add this to e, in C/m²:

```
-0.141   0.039  -0.040   0.156   0.018  -0.145
 0.024   0.169  -0.074  -0.304   0.203  -0.105
-0.049  -0.514  -0.369   0.062   0.019   0.004
```

So the whole tensor is:

```
-0.117   0.002  -0.043   0.151  -0.142  -0.018
 0.178  -0.111   0.045  -0.269   0.172  -0.163
-0.212  -0.440  -0.327   0.154   0.008  -0.023
```

Its largest entry has a size of 0.44 ± 0.01 C/m². Worked out again, it changes by 0.005 with every frequency raised by 0.24%, as the tests moved the first frozen mode, with its noise added in quadrature; by 0.001 with the Born charges raised by the program's estimate of their error. In quadrature those give 0.006.

The same shifts lower the elastic constants by ΛᵀΦ⁻¹Λ/V, from a mean of 148.9 GPa for C₁₁, C₂₂ and C₃₃ with the atoms held to 72.3. At zero field, in GPa, they are:

```
62.1  32.7  33.3   3.3   2.6   1.7
32.7  90.0  34.9  -5.0   7.5  -0.5
33.3  34.9  64.9  -2.3  -1.0   1.2
 3.3  -5.0  -2.3  20.6   1.6   5.8
 2.6   7.5  -1.0   1.6  14.3  -0.1
 1.7  -0.5   1.2   5.8  -0.1  17.8
```

The response to a stress is d = e C⁻¹, in pC/N:

```
 -3.19    2.87   -0.30   10.65  -12.07   -4.12
  5.91   -5.79    0.57  -15.29   15.75   -4.92
 -0.62   -3.41   -2.53    7.38    1.45   -3.57
```

Over all directions, the largest longitudinal coefficient, the charge on two faces for a force across them, is 12.6 ± 0.5 pC/N, along (-0.55, 0.55, -0.62). Worked out again, it changes by 0.41 with every frequency raised by 0.24%, as the tests moved the first frozen mode, with its noise added in quadrature; by 0.02 with the Born charges raised by the program's estimate of their error. In quadrature those give 0.41. The strained cells' mesh, cutoff and step weren't tested, and aren't in these error bars. In Kelvin's form, which doubles the shear constants, the lowest eigenvalue of the elastic constants is 22.7 GPa.

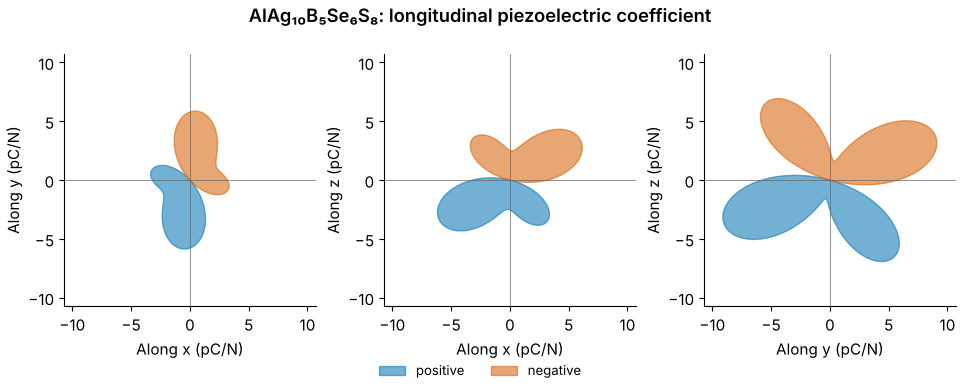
The longitudinal piezoelectric coefficient of ordering F1-1 (P1) in the three Cartesian planes. The distance from the centre is its size along that direction, and the colour its sign. A plane that looks empty has almost none.

## Polarisation

The point group 1 is polar. A polarisation has a meaning only against a non-polar reference, and no centrosymmetric arrangement was found in this cell, so none is given.

## Second harmonics

Third-order perturbation theory in r²SCAN gives the electrons' static second-order susceptibility, half of which is the second-harmonic tensor. In pm/V, with the harmonic's polarisation as rows and the pump's pairs xx, yy, zz, yz, xz and xy as columns, it returned the susceptibility:

```
-11.0239    4.7990   -1.1722    0.2322   16.7895  -10.7151
-10.7151  -15.2770   -3.2025   -0.3975    0.2322    4.7990
 16.7895   -0.3975  -26.6823   -3.2025   -1.1722    0.2322
```

Halved and averaged over the symmetry, that is:

```
 -5.512    2.400   -0.586    0.116    8.395   -5.358
 -5.358   -7.639   -1.601   -0.199    0.116    2.400
  8.395   -0.199  -13.341   -1.601   -0.586    0.116
```

The largest static second-harmonic coefficient is d₃₃ = -13.34 ± 0.20 pm/V, and the root mean square for a powder is 9.27. That error bar is the program's own estimate, and leaves out the cutoff and the relaxation's tolerance, which can matter more. These are the limits at long wavelength. The indices' dispersion, which decides whether the phases can be matched, isn't included.

These values belong to single orderings and aren't averaged. A disordered crystal that holds each ordering and its inverse equally has no net piezoelectricity, polarisation or second harmonic.

The error bars are numerical, and rounded up. They leave out the functional's own error, which is usually the larger, and all effects of temperature.

These are this log's own runs. The modes and the unstrained crystal's tensors are from those of the earlier logs, whose wall times name their builds.

```
Our DFT code, r²SCAN+rVV10, the stress and forces of a strained cell: 30 atoms (P1 at rest), 5×5×4 k-points, 500 eV, 26 s (median of 12 runs) on one NVIDIA H100 GPU
```

## Limits

All values are at 0 K, for a single domain.
